# Isotope shifts of the vibrations: Ba12Mg7Be2As6Cl24, polymorph F1

The nominal charges in Ba12Mg7Be2As6Cl24 are Ba +2, Mg +2, Be +2, As -3 and Cl -1.

The state of this polymorph that was run is F1-1.

The modes are from r²SCAN+rVV10, in our DFT code.

Changing an isotope changes the masses and leaves the force constants alone, so the shifts show which atoms each line belongs to. The dynamical matrix was built again from the force constants that were calculated for the vibrations at Γ, with each of the elements below in turn given another mass, and modes were paired by the overlap of their eigenvectors. A star marks a pair whose squared overlap is under 0.7, where the new mass mixes neighbouring modes and the shift means little. The masses are physical constants.

| Element | Usual mass (amu) | Substituted mass (amu) |
| --- | --- | --- |
| Mg | 24.305 | 25.983 |
| Cl | 35.450 | 36.966 |
| Ba | 137.327 | 133.905 |

| cm⁻¹ | Symmetry | Mg's share (%), and shift with ²⁶Mg (cm⁻¹) | Cl's share (%), and shift with ³⁷Cl (cm⁻¹) | Ba's share (%), and shift with ¹³⁴Ba (cm⁻¹) |
| --- | --- | --- | --- | --- |
| 28.7 | A | 6, -0.06 | 21, -0.13 | 54, 0.19 |
| 30.7 | A | 1, -0.01 | 23, -0.15 | 75, 0.29 |
| 32.5 | A | 9, -0.10 | 26, -0.18 | 42, 0.17 |
| 34.1 | A | 8, -0.09 | 19, -0.14 | 45, 0.20 |
| 38.6 | A | 5, -0.07 | 22, -0.18 | 56, 0.27 |
| 40.8 | A | 2, -0.03 | 34, -0.29 | 56, 0.29 |
| 41.8 | A | 1, -0.02 | 29, -0.26 | 66, 0.35 |
| 45.1 | A | 3, -0.04 | 27, -0.26 | 62, 0.35 |
| 46.9 | A | 1, -0.01 | 18, -0.18 | 78, 0.46 |
| 50.1 | A | 3, -0.06 | 25, -0.26 | 60, 0.38 |
| 51.3 | A | 3, -0.05 | 17, -0.18 | 67, 0.43 |
| 53.9 | A | 2, -0.03 | 19, -0.22 | 72, 0.48 |
| 54.5 | A | 1, -0.02 | 12, -0.14 | 84, 0.58 |
| 55.2 | A | 1, -0.01 | 19, -0.24 | 77, 0.54 |
| 56.1 | A | 4, -0.08 | 28, -0.37 | 53, 0.36 |
| 56.5 | A | 1, -0.02 | 29, -0.31 | 65, 0.48 |
| 58.0 | A | 6, -0.12 | 22, -0.27 | 54, 0.39 |
| 58.9 | A | 3, -0.06 | 15, -0.19 | 69, 0.52 |
| 61.6 | A | 2, -0.04 | 26, -0.34 | 66, 0.51 |
| 62.8 | A | 2, -0.05 | 18, -0.24 | 74, 0.59 |
| 65.1 | A | 3, -0.08 | 23, -0.36 | 66, 0.54 |
| 65.5 | A | 5, -0.10 | 30, -0.39 | 51, 0.43 |
| 66.4 | A | 2, -0.05 | 19, -0.27 | 71, 0.60 |
| 67.3 | A | 4, -0.09 | 25, -0.34 | 63, 0.54 |
| 70.1 | A | 2, -0.04 | 23, -0.35 | 70, 0.61 |
| 71.0 | A | 3, -0.08 | 25, -0.39 | 63, 0.56 |
| 72.4 | A | 2, -0.06 | 24, -0.41 | 64, 0.57 |
| 72.8 | A | 3, -0.08 | 20, -0.29 | 62, 0.54 |
| 73.4 | A | 3, -0.08 | 27, -0.39 | 54, 0.54 |
| 74.0 | A | 2, -0.06 | 37, -0.60 | 52, 0.49 |
| 76.3 | A | 1, -0.03 | 32, -0.49 | 63, 0.62 |
| 78.4 | A | 6, -0.17 | 26, -0.43 | 47, 0.47 |
| 82.3 | A | 7, -0.21 | 27, -0.50 | 32, 0.33 |
| 84.0 | A | 4, -0.12 | 52, -0.92 | 37, 0.40 |
| 84.4 | A | 3, -0.08 | 39, -0.65 | 44, 0.47 |
| 86.4 | A | 4, -0.12 | 44, -0.79 | 41, 0.45 |
| 88.9 | A | 5, -0.17 | 40, -0.71 | 37, 0.43 |
| 91.5 | A | 4, -0.13 | 30, -0.59 | 50, 0.56 |
| 93.1 | A | 4, -0.14 | 23, -0.47 | 54, 0.64 |
| 96.2 | A | 2, -0.06 | 31, -0.75 | 62, 0.69 |
| 96.6 | A | 2, -0.07 | 35, -0.64 | 51, 0.64 |
| 98.4 | A | 7, -0.23 | 30, -0.70 | 31, 0.39 |
| 99.2 | A | 2, -0.07 | 44, -0.93 | 47, 0.56 |
| 100.3 | A | 13, -0.42 | 26, -0.55 | 23, 0.31 |
| 101.6 | A | 1, -0.03 | 53, -1.03 | 42, 0.57 |
| 102.9 | A | 2, -0.09 | 37, -0.84 | 53, 0.67 |
| 104.3 | A | 2, -0.08 | 67, -1.41 | 22, 0.31 |
| 105.7 | A | 6, -0.21 | 43, -1.07 | 40, 0.48 |
| 106.7 | A | 5, -0.19 | 46, -1.00 | 26, 0.39 |
| 108.3 | A | 1, -0.03 | 55, -1.35 | 39, 0.46 |
| 109.9 | A | 3, -0.11 | 49, -1.01 | 38, 0.59 |
| 111.1 | A | 6, -0.23 | 51, -1.30 | 21, 0.28 |
| 112.0 | A | 4, -0.17 | 65, -1.52 | 19, 0.28 |
| 113.0 | A | 4, -0.13 | 64, -1.37 | 20, 0.31 |
| 114.8 | A | 6, -0.23 | 60, -1.46 | 20, 0.29 |
| 115.9 | A | 7, -0.25 | 56, -1.31 | 23, 0.40* |
| 116.0 | A | 2, -0.06 | 75, -1.78 | 17, 0.22* |
| 117.9 | A | 5, -0.20 | 60, -1.55 | 17, 0.25 |
| 119.5 | A | 4, -0.16 | 67, -1.76 | 12, 0.20 |
| 120.5 | A | 4, -0.19 | 64, -1.43 | 12, 0.18 |
| 121.9 | A | 4, -0.20 | 67, -1.78 | 16, 0.26 |
| 123.3 | A | 5, -0.20 | 68, -1.62 | 15, 0.24 |
| 123.8 | A | 5, -0.24 | 49, -1.24 | 23, 0.37 |
| 126.3 | A | 7, -0.32 | 65, -1.77 | 13, 0.21 |
| 127.1 | A | 2, -0.08 | 84, -2.20 | 12, 0.20 |
| 128.7 | A | 5, -0.23 | 78, -2.10 | 10, 0.16 |
| 129.4 | A | 4, -0.18 | 72, -1.94 | 9, 0.14 |
| 131.1 | A | 9, -0.35 | 63, -1.54* | 10, 0.18 |
| 131.3 | A | 3, -0.13 | 73, -2.06* | 14, 0.24 |
| 132.8 | A | 4, -0.16 | 70, -1.89 | 10, 0.17 |
| 134.4 | A | 1, -0.06 | 82, -2.24 | 12, 0.21 |
| 136.5 | A | 13, -0.62 | 46, -1.39 | 7, 0.11 |
| 137.8 | A | 1, -0.06 | 82, -2.35 | 15, 0.26 |
| 138.5 | A | 3, -0.13 | 70, -1.95 | 15, 0.26 |
| 140.6 | A | 2, -0.10 | 85, -2.53* | 10, 0.17 |
| 140.7 | A | 1, -0.07 | 85, -2.42* | 11, 0.21 |
| 142.3 | A | 1, -0.04 | 85, -2.51 | 12, 0.22 |
| 142.7 | A | 2, -0.09 | 86, -2.55 | 5, 0.10 |
| 145.0 | A | 1, -0.05 | 80, -2.43 | 14, 0.26 |
| 145.9 | A | 3, -0.16 | 84, -2.52 | 9, 0.17 |
| 147.3 | A | 8, -0.60* | 65, -2.36 | 6, 0.10 |
| 147.5 | A | 10, -0.34* | 50, -1.27 | 6, 0.11 |
| 149.7 | A | 13, -0.69 | 68, -2.25 | 6, 0.12 |
| 151.2 | A | 7, -0.31 | 71, -1.99 | 7, 0.14 |
| 153.3 | A | 8, -0.45 | 69, -2.25 | 9, 0.17 |
| 155.9 | A | 6, -0.33 | 77, -2.52 | 9, 0.17 |
| 157.6 | A | 4, -0.25 | 85, -2.80 | 6, 0.12 |
| 158.0 | A | 4, -0.21 | 80, -2.60 | 8, 0.16 |
| 159.9 | A | 14, -0.78 | 63, -2.12 | 5, 0.10 |
| 160.9 | A | 4, -0.18 | 82, -2.71 | 10, 0.21 |
| 162.8 | A | 3, -0.23 | 82, -2.85 | 11, 0.22 |
| 163.5 | A | 11, -0.48 | 62, -2.10 | 5, 0.10 |
| 165.1 | A | 7, -0.39 | 75, -2.59* | 4, 0.09 |
| 165.5 | A | 4, -0.27 | 82, -2.64* | 5, 0.11 |
| 167.1 | A | 4, -0.23 | 77, -2.69 | 9, 0.19 |
| 167.4 | A | 8, -0.41 | 70, -2.52 | 3, 0.07 |
| 169.9 | A | 7, -0.46 | 66, -2.46 | 4, 0.09 |
| 171.0 | A | 2, -0.17 | 90, -3.15 | 4, 0.10 |
| 172.5 | A | 9, -0.51 | 64, -2.09 | 3, 0.08 |
| 174.0 | A | 5, -0.35 | 84, -3.08 | 5, 0.12 |
| 175.3 | A | 9, -0.55 | 74, -2.72 | 5, 0.11 |
| 178.1 | A | 9, -0.57 | 63, -1.86* | 4, 0.09 |
| 178.6 | A | 4, -0.19 | 81, -3.53* | 4, 0.10 |
| 181.4 | A | 7, -0.49 | 73, -2.98* | 5, 0.11 |
| 181.9 | A | 4, -0.28 | 84, -3.08* | 5, 0.12 |
| 183.0 | A | 10, -0.67 | 60, -2.26 | 4, 0.09 |
| 184.6 | A | 6, -0.49 | 73, -3.22* | 4, 0.10 |
| 185.3 | A | 4, -0.17 | 81, -2.56* | 4, 0.10 |
| 187.0 | A | 2, -0.17 | 89, -3.34 | 5, 0.12 |
| 188.1 | A | 7, -0.80 | 81, -3.31 | 5, 0.12 |
| 188.7 | A | 2, -0.16 | 88, -3.42 | 7, 0.18 |
| 189.5 | A | 3, -0.24 | 86, -3.20 | 5, 0.13 |
| 191.1 | A | 7, 0.02* | 85, -3.50 | 3, 0.08 |
| 192.4 | A | 30, -2.41* | 35, -0.68 | 2, 0.05 |
| 192.9 | A | 7, -0.14 | 80, -3.63 | 6, 0.17 |
| 193.8 | A | 2, -0.22 | 88, -3.56 | 7, 0.18 |
| 196.4 | A | 3, -0.19 | 86, -3.45 | 10, 0.24 |
| 200.1 | A | 2, -0.10 | 91, -3.77 | 5, 0.13 |
| 202.2 | A | 49, -3.98 | 24, 0.06* | 2, 0.05 |
| 202.7 | A | 8, -0.13 | 81, -3.86 | 8, 0.21 |
| 204.6 | A | 8, -0.35 | 85, -4.22* | 5, 0.13 |
| 206.9 | A | 7, -0.72 | 85, -3.69 | 4, 0.11 |
| 210.2 | A | 17, -1.66 | 66, -3.26 | 7, 0.19 |
| 213.0 | A | 30, -1.68* | 42, -1.92 | 5, 0.13 |
| 215.9 | A | 18, -0.20 | 67, -2.65 | 9, 0.24 |
| 217.8 | A | 72, -5.61* | 12, -0.32 | 2, 0.07 |
| 227.8 | A | 62, -4.37 | 24, -1.07 | 1, 0.03 |
| 232.1 | A | 75, -5.66 | 3, -0.16 | 0, 0.01 |
| 234.8 | A | 60, -4.41 | 11, -0.52 | 0, 0.01 |
| 244.3 | A | 71, -5.58 | 2, -0.12 | 0, 0.00 |
| 251.1 | A | 71, -5.74 | 5, -0.27 | 0, 0.01 |
| 264.6 | A | 73, -6.29 | 8, -0.41 | 0, 0.01 |
| 276.2 | A | 76, -6.88 | 3, -0.16 | 0, 0.00 |
| 283.3 | A | 74, -6.82 | 6, -0.35 | 0, 0.01 |
| 287.2 | A | 76, -7.16 | 6, -0.34 | 1, 0.02 |
| 291.0 | A | 74, -7.03 | 10, -0.58 | 0, 0.01 |
| 302.8 | A | 73, -7.54 | 6, -0.39 | 0, 0.01 |
| 312.8 | A | 49, -6.00 | 21, -1.55 | 1, 0.02 |
| 315.5 | A | 35, -3.36 | 11, -0.48 | 0, 0.02 |
| 324.2 | A | 74, -6.82 | 6, -0.39 | 0, 0.02 |
| 327.4 | A | 76, -8.00 | 21, -1.41 | 0, 0.01 |
| 335.1 | A | 75, -8.19 | 18, -1.23 | 0, 0.01 |
| 344.1 | A | 72, -8.08 | 22, -1.58 | 0, 0.02 |
| 357.6 | A | 12, 0.46* | 3, -0.24 | 1, 0.04 |
| 362.0 | A | 68, -9.80* | 19, -1.35 | 0, 0.01 |
| 372.1 | A | 75, -8.99 | 23, -1.75 | 0, 0.01 |
| 457.1 | A | 2, -0.29 | 0, 0.00 | 0, 0.00 |
| 505.8 | A | 2, -0.27 | 0, -0.01 | 0, 0.01 |
| 544.1 | A | 2, -0.30 | 0, -0.02 | 0, 0.00 |
| 654.2 | A | 0, -0.08 | 0, 0.00 | 0, 0.00 |

For a small change of mass, or a mode that the element dominates, and unless the mode mixes with a near one of its own symmetry, a shift is close to ω[√(1 − s(1 − m/m′)) − 1], where m and m′ are the two masses and s is the element's share of the kinetic energy. That is exact for a diatomic molecule, and for any mode to first order in the change of mass. For the mode at 372 cm⁻¹ (A) with ²⁶Mg that is 372.1 × [√(1 − 0.745 × 0.0646) − 1] = -9.07 cm⁻¹, against -8.99 from the whole matrix. The shifts are harmonic, and leave out the change of volume and the disorder of a mixture of isotopes.

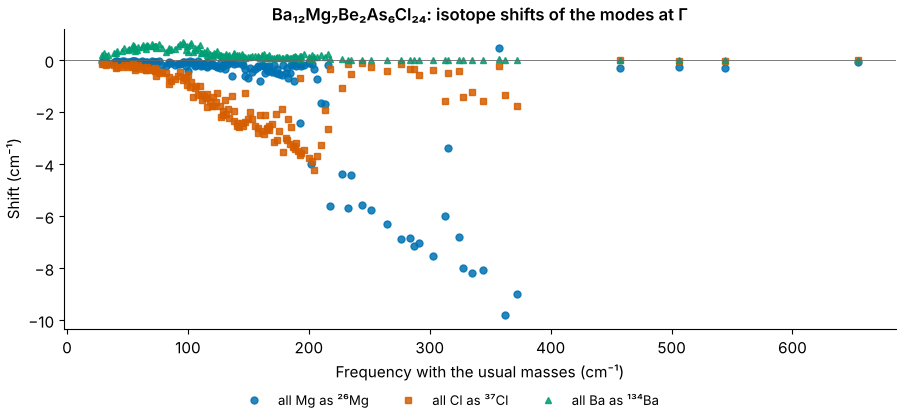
How far each real mode at Γ of polymorph F1 of Ba12Mg7Be2As6Cl24 moves when all atoms of one element are given another isotope's mass.
